# Inelastic neutron scattering: Be6Si2SeCl24, polymorph F2

The nominal charges in Be6Si2SeCl24 are Be +2, Si +4, Se +4 and Cl -1.

The phonons here are calculated in the learned interatomic potential that was used for the structure search.

A neutron that creates a phonon loses that phonon's energy, so the scattering at each momentum transfer Q maps the spectrum. For one mode of angular frequency ω and eigenvector e, the strength is |Σ b·exp(−Q·U·Q/2)·(Q·e)/√m|²·(n + 1)·ħ/(2ω). Σ runs over the primitive cell's N atoms, b is the natural element's coherent scattering length in pymatgen's table, U the atom's mean square displacement, m its mass and n the mode's occupation. The dynamical matrix is taken at Q with the atoms' positions in its phases, so e already holds the phase factor through which the atoms interfere. S(Q, E) is the sum of the strengths in an energy bin, averaged over the directions of Q, and divided by N and by the bin's width. Modes under 0.1 THz are left out.

Polymorph F2's values are those of ordering F2-1 (P1, 33 atoms) alone. It stands for 100% of the weight at 300 K, which is its own and that of any other orderings that weren't calculated and are assigned to it. It is periodic, so disorder among the sites isn't included.

## Polymorph F2

The phonons are the learned potential's, from a supercell of 1782 atoms. In each of 40 shells of Q, 0.25 1/Å thick, 100 vectors were drawn at random. The table gives S(Q, E) in thousandths of fm² per meV and atom, averaged over ranges of Q in 1/Å. Empty rows are skipped. Below the optical modes the scattering comes from few of the vectors, and is the least sure. Warming fills the low modes, but its thermal factor also weakens every one-phonon line, so the warm spectrum can lie under the cold one at high energies.

| Energy (meV) | 20 K, Q 0 to 2 | 20 K, Q 2 to 4 | 20 K, Q 4 to 6 | 20 K, Q 6 to 8 | 20 K, Q 8 to 10 | 300 K, Q 2 to 10 |
| --- | --- | --- | --- | --- | --- | --- |
| 0.0 to 2.3 | 4.1 | 79.3 | 161.4 | 324.7 | 593.7 | 704.4 |
| 2.3 to 4.7 | 27.6 | 264.3 | 606.9 | 1116.6 | 1505.3 | 1333.6 |
| 4.7 to 7.0 | 47.4 | 386.3 | 902.9 | 1712.9 | 2201.2 | 1354.2 |
| 7.0 to 9.3 | 37.5 | 261.5 | 631.4 | 1110.2 | 1491.1 | 708.1 |
| 9.3 to 11.7 | 6.0 | 50.4 | 117.3 | 208.3 | 271.6 | 118.0 |
| 11.7 to 14.0 | 5.4 | 54.8 | 118.3 | 188.2 | 277.7 | 103.9 |
| 14.0 to 16.3 | 7.1 | 69.2 | 146.9 | 275.0 | 377.0 | 132.7 |
| 16.3 to 18.6 | 5.7 | 49.8 | 110.1 | 213.2 | 267.7 | 85.6 |
| 18.6 to 21.0 | 10.6 | 74.9 | 182.2 | 295.9 | 419.9 | 96.3 |
| 21.0 to 23.3 | 2.0 | 23.5 | 56.9 | 120.5 | 142.9 | 41.4 |
| 23.3 to 25.6 | 3.4 | 37.3 | 84.6 | 152.5 | 201.5 | 51.5 |
| 25.6 to 28.0 | 6.6 | 61.7 | 139.1 | 258.4 | 354.2 | 75.5 |
| 28.0 to 30.3 | 1.0 | 9.0 | 19.7 | 40.5 | 52.7 | 11.8 |
| 30.3 to 32.6 | 0.5 | 3.9 | 11.0 | 17.7 | 23.2 | 6.3 |
| 32.6 to 35.0 | 1.3 | 11.2 | 26.2 | 44.2 | 61.7 | 12.2 |
| 35.0 to 37.3 | 1.5 | 8.3 | 21.0 | 39.4 | 55.3 | 11.1 |
| 37.3 to 39.6 | 1.0 | 7.5 | 17.5 | 34.9 | 42.8 | 10.3 |
| 39.6 to 42.0 | 3.0 | 15.7 | 35.1 | 62.8 | 87.8 | 19.1 |
| 42.0 to 44.3 | 1.5 | 6.3 | 16.4 | 30.2 | 39.7 | 8.6 |
| 48.9 to 51.3 | 0.6 | 2.8 | 8.6 | 12.4 | 18.6 | 2.8 |
| 51.3 to 53.6 | 4.0 | 19.3 | 54.1 | 81.0 | 120.1 | 21.4 |
| 53.6 to 55.9 | 5.0 | 29.5 | 86.5 | 118.8 | 159.2 | 38.7 |
| 55.9 to 58.3 | 2.6 | 13.9 | 35.3 | 52.1 | 75.1 | 16.5 |
| 60.6 to 62.9 | 0.0 | 0.8 | 1.4 | 2.5 | 6.2 | 1.1 |
| 62.9 to 65.3 | 0.0 | 3.4 | 10.8 | 23.1 | 25.0 | 6.9 |
| 65.3 to 67.6 | 0.0 | 2.4 | 6.4 | 13.3 | 19.1 | 4.3 |
| 67.6 to 69.9 | 0.1 | 2.9 | 5.5 | 8.9 | 13.4 | 3.4 |
| 69.9 to 72.3 | 0.1 | 2.8 | 6.6 | 12.7 | 14.2 | 3.9 |
| 72.3 to 74.6 | 1.5 | 9.7 | 25.9 | 39.1 | 60.6 | 11.8 |
| 74.6 to 76.9 | 3.6 | 20.7 | 52.8 | 82.8 | 123.7 | 23.4 |
| 76.9 to 79.2 | 2.1 | 11.5 | 31.3 | 46.6 | 60.7 | 13.2 |
| 79.2 to 81.6 | 2.6 | 10.6 | 31.6 | 46.0 | 63.0 | 13.8 |
| 81.6 to 83.9 | 0.5 | 3.6 | 6.3 | 13.6 | 22.3 | 4.5 |
| 83.9 to 86.2 | 1.1 | 3.7 | 9.0 | 17.4 | 30.5 | 6.1 |
| 86.2 to 88.6 | 1.7 | 4.9 | 18.3 | 26.8 | 39.0 | 9.3 |
| 88.6 to 90.9 | 1.5 | 4.3 | 10.8 | 18.5 | 28.5 | 6.6 |

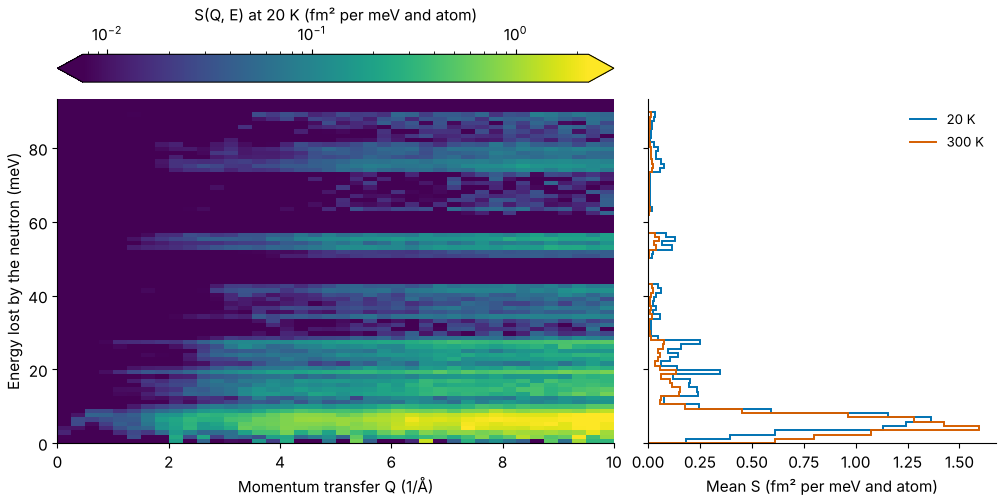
The coherent one-phonon scattering by a powder of F2 at 20 K (left, on a logarithmic scale), and its mean over Q from 2 to 10 1/Å at two temperatures (right). The speckle comes from sampling 100 vectors in each shell of Q.

These are the peaks of the mean spectrum at 20 K. A peak is a bin, 1.17 meV wide, that stands over three combined standard errors above the dip between it and any higher one. The search starts after the first bin that lies wholly above 0.1 THz, and at most the ten highest are listed.

| Energy (meV) | THz | S (fm² per meV and atom) | Standard error of S over ten batches of directions |
| --- | --- | --- | --- |
| 6.4 | 1.55 | 1.3604 | ±0.0243 |
| 13.4 | 3.24 | 0.2411 | ±0.0080 |
| 19.2 | 4.65 | 0.3448 | ±0.0032 |
| 23.9 | 5.78 | 0.1426 | ±0.0049 |
| 27.4 | 6.62 | 0.2478 | ±0.0024 |
| 34.4 | 8.31 | 0.0560 | ±0.0020 |
| 41.4 | 10.00 | 0.0642 | ±0.0024 |
| 53.0 | 12.82 | 0.1146 | ±0.0042 |
| 55.4 | 13.39 | 0.1319 | ±0.0050 |
| 75.2 | 18.18 | 0.0765 | ±0.0021 |

## Limits

As a test, six supercells were drawn from the harmonic phonons' own distribution of displacements, with zero-point motion. This is the rms force that the harmonic constants miss in them, as a share of the whole, at the first of 100, 300 and 600 K where it passes 40%. The test's supercell is smaller than the phonons', and has harmonic constants of its own. A large share need not shift an element's mean frequency much.

| T (K) | All atoms of F2 | Be | Si | Cl | Se |
| --- | --- | --- | --- | --- | --- |
| 300 | 35% | 27% | 28% | 39% | 42% |
| 600 | 50% | 38% | 37% | 56% | 54% |

The bars cover the sampling alone. Incoherent scattering, absorption, scattering by several phonons and the modes' widths are left out, as is which Q and E an instrument can reach. In F2 50% of the rms force at 600 K isn't harmonic, so its values at that temperature and above are rough. For Se in F2 42% of the rms force isn't harmonic at 300 K, so that element's motion is rough from there. No separate long-range electric term is added to the phonons, so the splitting of longitudinal from transverse optical modes is missing at Γ and rough near it.
